# The orderings of KEr3Te3Br18Cl4 on framework F2

The nominal charges in KEr3Te3Br18Cl4 are K +1, Er +3, Te +4, Br -1 and Cl -1. This lists ways in which its elements can be arranged on one framework, each relaxed, atoms and cell together. These energies come from a learned interatomic potential, not from DFT, and are for static structures at zero pressure.

Framework F2 was taken from state S101. In its cell of 58 atoms, Cl and Br share sites, which gives 177232627 arrangements. With the shared sites taken as alike it has space group Cc, and 2 symmetry operations map the cell on itself. 1842 distinct ones were relaxed. A lattice cluster expansion proposed most of them, by importance sampling, but every energy is the potential's own. In 1 the atoms left the framework as they relaxed.

The mean cell, in Å and degrees: a 6.877, b 16.817, c 17.530, α 88.2, β 80.7, γ 78.5
Its other atoms, in fractional coordinates:
K 0.921 0.490 0.867
K 0.662 0.007 0.364
Er 0.302 0.839 0.828
Er 0.396 0.657 0.328
Er 0.953 0.391 0.573
Er 0.593 0.109 0.073
Er 0.178 0.011 0.991
Er 0.443 0.488 0.490
Te 0.881 0.750 0.735
Te 0.890 0.746 0.235
Te 0.474 0.296 0.764
Te 0.023 0.203 0.264
Te 0.100 0.049 0.515
Te 0.401 0.448 0.017
The shared sites:
1 0.711 0.113 0.212
2 0.074 0.388 0.712
3 0.842 0.956 0.050
4 0.399 0.853 0.972
5 0.494 0.081 0.930
6 0.055 0.543 0.548
7 0.506 0.644 0.470
8 0.931 0.160 0.002
9 0.984 0.882 0.233
10 0.772 0.234 0.820
11 0.258 0.264 0.320
12 0.108 0.614 0.732
13 0.608 0.906 0.750
14 0.767 0.591 0.250
15 0.333 0.504 0.346
16 0.828 0.419 0.429
17 0.780 0.211 0.383
18 0.235 0.289 0.884
19 0.800 0.756 0.105
20 0.800 0.740 0.605
21 0.073 0.047 0.657
22 0.830 0.958 0.525
23 0.043 0.539 0.028
24 0.373 0.450 0.157
25 0.467 0.456 0.840
26 0.172 0.043 0.338
27 0.083 0.994 0.845
28 0.266 0.676 0.182
29 0.349 0.921 0.496
30 0.525 0.576 0.999
31 0.770 0.370 0.005
32 0.393 0.127 0.503
33 0.815 0.255 0.597
34 0.322 0.244 0.097
35 0.990 0.769 0.889
36 0.019 0.727 0.388
37 0.301 0.021 0.129
38 0.574 0.481 0.630
39 0.506 0.810 0.304
40 0.191 0.820 0.682
41 0.839 0.330 0.217
42 0.412 0.169 0.717
43 0.559 0.688 0.804
44 0.342 0.338 0.502

Each line gives the elements on the shared sites in that order, the space group before relaxing if it isn't P1, the number of arrangements that symmetry makes the same as this one, the relaxed volume in Å³/atom, and the energy in meV per atom above the lowest state of KEr3Te3Br18Cl4 that the search found. These are the 100 lowest of the 1842, in no order.

Cl Br Cl Br Br Cl Br Cl Br Br Br Br Br Br Br Cl Br Br Br Br Br Br Br Br Br Br Cl Br Br Br Br Br Br Br Br Br Cl Br Br Br Br Br Br Cl, ×2, 33.32, +0.9
Cl Br Cl Br Cl Cl Cl Cl Br Br Br Br Br Br Br Cl Br Br Br Br Br Br Br Br Br Br Br Br Br Br Br Br Br Br Br Br Br Br Br Br Br Br Br Cl, ×2, 33.40, +1.4
Cl Br Cl Br Br Cl Br Cl Br Br Br Br Br Br Cl Cl Br Br Br Br Br Br Br Br Br Br Br Br Br Br Br Br Br Br Br Br Cl Cl Br Br Br Br Br Br, ×2, 33.44, +1.3
Br Br Cl Cl Br Cl Br Cl Br Br Br Br Br Br Br Br Br Br Br Br Br Br Br Br Br Br Cl Br Br Br Br Br Br Br Br Br Cl Cl Br Br Br Br Br Cl, ×2, 33.40, +0.8
Cl Br Cl Br Cl Cl Br Cl Br Br Br Br Br Br Cl Cl Br Br Br Br Br Br Br Br Br Br Br Br Br Br Br Br Br Br Br Br Cl Br Br Br Br Br Br Br, ×2, 33.44, +1.4
Br Cl Cl Br Cl Cl Br Br Br Br Br Br Br Br Br Cl Br Br Br Br Br Br Br Br Br Br Br Br Br Br Br Br Br Br Br Br Cl Cl Br Br Br Br Br Cl, ×2, 33.46, +1.3
Br Br Cl Cl Cl Cl Br Cl Br Br Br Br Br Br Br Br Br Br Br Br Br Br Br Br Br Br Cl Br Br Br Br Br Br Br Br Br Cl Br Br Br Br Br Br Cl, ×2, 33.41, +1.0
Br Br Cl Cl Br Cl Br Cl Br Br Br Br Br Br Cl Cl Br Br Br Br Br Br Br Br Br Br Br Br Br Br Br Br Br Br Br Br Cl Br Br Br Br Br Br Cl, ×2, 33.38, +0.9
Cl Br Cl Br Br Cl Br Cl Br Br Br Br Br Br Cl Br Br Br Br Br Br Br Br Br Br Br Br Br Br Br Br Br Br Br Br Br Cl Cl Br Br Br Br Br Cl, ×2, 33.30, +0.5
Br Br Cl Br Cl Cl Cl Cl Br Br Br Br Br Br Cl Cl Br Br Br Br Br Br Br Br Br Br Br Br Br Br Br Br Br Br Br Br Br Br Br Br Br Br Br Cl, ×2, 33.37, +0.8
Br Br Br Br Cl Cl Br Cl Br Br Br Br Br Br Cl Cl Br Br Br Br Br Br Br Br Br Br Cl Br Br Br Br Br Br Br Br Br Cl Br Br Br Br Br Br Cl, ×2, 33.45, +0.8
Cl Br Cl Br Br Cl Cl Cl Br Br Br Br Br Br Cl Br Br Br Br Br Br Br Br Br Br Br Cl Br Br Br Br Br Br Br Br Br Br Br Br Br Br Br Br Cl, ×2, 33.38, +1.1
Cl Br Cl Br Cl Cl Br Cl Br Br Br Br Br Br Cl Br Br Br Br Br Br Br Br Br Br Br Br Br Br Br Br Br Br Br Br Br Cl Br Br Br Br Br Br Cl, ×2, 33.30, +0.6
Br Cl Cl Br Br Cl Br Cl Br Br Br Br Br Br Br Cl Br Br Br Br Br Br Br Br Br Br Br Br Br Br Br Br Br Br Br Br Cl Cl Br Br Br Br Br Cl, ×2, 33.31, +0.5
Br Cl Br Br Cl Cl Br Cl Br Br Br Br Br Br Br Cl Br Br Br Br Br Br Br Br Br Br Br Br Br Br Br Br Br Br Br Br Cl Cl Br Br Br Br Br Cl, ×2, 33.43, +0.9
Br Cl Cl Br Br Cl Cl Cl Br Br Br Br Br Br Br Cl Br Br Br Br Br Br Br Br Br Br Cl Br Br Br Br Br Br Br Br Br Br Br Br Br Br Br Br Cl, ×2, 33.37, +1.1
Br Br Cl Br Cl Br Cl Cl Br Br Br Br Br Br Br Cl Br Br Br Br Br Br Br Br Br Br Cl Br Br Br Br Br Br Br Br Br Br Cl Br Br Br Br Br Cl, ×2, 33.57, +1.4
Br Cl Cl Br Cl Cl Br Cl Br Br Br Br Br Br Br Cl Br Br Br Br Br Br Br Br Br Br Br Br Br Br Br Br Br Br Br Br Cl Br Br Br Br Br Br Cl, ×2, 33.36, +0.7
Br Br Cl Br Br Cl Br Br Br Br Br Br Br Br Cl Cl Br Br Br Br Br Br Br Br Br Br Cl Br Br Br Br Br Br Br Br Br Cl Cl Br Br Br Br Br Cl, ×2, 33.43, +0.8
Br Cl Cl Br Br Cl Br Cl Br Br Br Br Br Br Cl Br Br Br Br Br Br Br Br Br Br Br Cl Br Br Br Br Br Br Br Br Br Cl Br Br Br Br Br Br Cl, ×2, 33.28, +0.7
Cl Br Cl Cl Br Cl Br Cl Br Br Br Br Br Br Cl Br Br Br Br Br Br Br Br Br Br Br Br Br Br Br Br Br Br Br Br Br Br Cl Br Br Br Br Br Cl, ×2, 33.38, +1.2
Cl Br Cl Br Cl Cl Br Br Br Br Br Br Br Br Cl Br Br Br Br Br Br Br Br Br Br Br Br Br Br Br Br Br Br Br Br Br Cl Cl Br Br Br Br Br Cl, ×2, 33.41, +1.1
Br Br Cl Br Cl Cl Br Br Br Br Br Br Br Br Cl Cl Br Br Br Br Br Br Br Br Br Br Cl Br Br Br Br Br Br Br Br Br Cl Br Br Br Br Br Br Cl, ×2, 33.43, +1.1
Cl Br Cl Br Cl Cl Br Cl Br Br Br Br Br Br Cl Br Br Br Br Br Br Br Br Br Br Br Cl Br Br Br Br Br Br Br Br Br Br Br Br Br Br Br Br Cl, ×2, 33.30, +0.6
Cl Br Cl Br Br Cl Cl Cl Br Br Br Br Br Br Cl Br Br Br Br Br Br Br Br Br Br Br Br Br Br Br Br Br Br Br Br Br Cl Br Br Br Br Br Br Cl, ×2, 33.39, +1.2
Cl Br Cl Br Cl Cl Br Br Br Br Br Br Br Br Br Cl Br Br Br Br Br Br Br Br Br Br Cl Br Br Br Br Br Br Br Br Br Br Cl Br Br Br Br Br Cl, ×2, 33.42, +1.3
Br Cl Cl Br Cl Cl Br Cl Br Br Br Br Br Br Br Cl Br Br Br Br Br Br Br Br Br Br Br Br Br Br Br Br Br Br Br Br Br Cl Br Br Br Br Br Cl, ×2, 33.36, +0.7
Cl Cl Cl Br Cl Cl Br Cl Br Br Br Br Br Br Br Br Br Br Br Br Br Br Br Br Br Br Cl Br Br Br Br Br Br Br Br Br Br Br Br Br Br Br Br Cl, ×2, 33.31, +1.3
Br Cl Cl Br Cl Br Br Cl Br Br Br Br Br Br Br Br Br Br Br Br Br Br Br Br Br Br Cl Br Br Br Br Br Br Br Br Br Cl Cl Br Br Br Br Br Cl, ×2, 33.42, +1.2
Br Br Cl Cl Br Cl Cl Cl Br Br Br Br Br Br Cl Cl Br Br Br Br Br Br Br Br Br Br Br Br Br Br Br Br Br Br Br Br Br Br Br Br Br Br Br Cl, ×2, 33.46, +1.2
Br Br Br Br Cl Cl Br Cl Br Br Br Br Br Br Cl Cl Br Br Br Br Br Br Br Br Br Br Br Br Br Br Br Br Br Br Br Br Cl Cl Br Br Br Br Br Cl, ×2, 33.41, +0.6
Br Br Cl Br Cl Cl Br Br Br Br Br Br Br Br Cl Cl Br Br Br Br Br Br Br Br Br Br Cl Br Br Br Br Br Br Br Br Br Br Cl Br Br Br Br Br Cl, ×2, 33.43, +1.0
Br Br Cl Br Cl Cl Br Cl Br Br Br Br Br Br Cl Cl Br Br Br Br Br Br Br Br Br Br Br Br Br Br Br Br Br Br Br Br Cl Br Br Br Br Br Br Cl, ×2, 33.31, +0.2
Br Br Cl Br Br Cl Cl Cl Br Br Br Br Br Br Cl Cl Br Br Br Br Br Br Br Br Br Br Cl Br Br Br Br Br Br Br Br Br Br Br Br Br Br Br Br Cl, ×2, 33.37, +0.6
Cl Br Cl Cl Br Cl Br Cl Br Br Br Br Br Br Cl Br Br Br Br Br Br Br Br Br Br Br Br Br Br Br Br Br Br Br Br Br Cl Br Br Br Br Br Br Cl, ×2, 33.39, +1.3
Cl Br Cl Br Br Cl Br Cl Br Br Br Br Br Br Cl Br Br Br Br Br Br Br Br Br Br Br Cl Br Br Br Br Br Br Br Br Br Cl Br Br Br Br Br Br Cl, ×2, 33.30, +0.7
Br Br Cl Br Br Cl Br Cl Br Br Br Br Br Br Cl Cl Br Br Br Br Br Br Br Br Br Br Br Br Br Br Br Br Br Br Br Br Cl Cl Br Br Br Br Br Cl, ×2, 33.30, +0.1
Br Br Cl Br Br Cl Cl Cl Br Br Br Br Br Br Br Br Br Br Br Br Br Br Br Br Br Br Cl Br Br Br Br Br Br Br Br Br Cl Cl Br Br Br Br Br Cl, ×2, 33.41, +0.9
Cl Br Cl Br Cl Cl Br Cl Br Br Br Br Br Br Br Cl Br Br Br Br Br Br Br Br Br Br Cl Br Br Br Br Br Br Br Br Br Br Br Br Br Br Br Br Cl, ×2, 33.32, +0.9
Br Cl Cl Cl Br Cl Br Cl Br Br Br Br Br Br Br Cl Br Br Br Br Br Br Br Br Br Br Br Br Br Br Br Br Br Br Br Br Cl Br Br Br Br Br Br Cl, ×2, 33.44, +1.3
Br Br Cl Br Cl Cl Cl Cl Br Br Br Br Br Br Br Br Br Br Br Br Br Br Br Br Br Br Cl Br Br Br Br Br Br Br Br Br Cl Br Br Br Br Br Br Cl, ×2, 33.41, +1.0
Br Cl Cl Br Cl Cl Cl Cl Br Br Br Br Br Br Br Cl Br Br Br Br Br Br Br Br Br Br Br Br Br Br Br Br Br Br Br Br Br Br Br Br Br Br Br Cl, ×2, 33.40, +1.3
Br Br Br Br Cl Cl Cl Cl Br Br Br Br Br Br Br Br Br Br Br Br Br Br Br Br Br Br Cl Br Br Br Br Br Br Br Br Br Cl Cl Br Br Br Br Br Cl, ×2, 33.51, +1.4
Cl Cl Cl Br Br Cl Br Cl Br Br Br Br Br Br Br Br Br Br Br Br Br Br Br Br Br Br Br Br Br Br Br Br Br Br Br Br Cl Cl Br Br Br Br Br Cl, Cc, ×1, 33.32, +0.9
Br Cl Cl Br Br Cl Br Cl Br Br Br Br Br Br Br Cl Br Br Br Br Br Br Br Br Br Br Cl Br Br Br Br Br Br Br Br Br Cl Br Br Br Br Br Br Cl, ×2, 33.33, +0.7
Br Cl Cl Br Cl Cl Br Cl Br Br Br Br Br Br Br Br Br Br Br Br Br Br Br Br Br Br Cl Br Br Br Br Br Br Br Br Br Cl Cl Br Br Br Br Br Br, ×2, 33.42, +1.0
Br Br Cl Br Cl Cl Br Br Br Br Br Br Br Br Cl Cl Br Br Br Br Br Br Br Br Br Br Br Br Br Br Br Br Br Br Br Br Cl Cl Br Br Br Br Br Cl, ×2, 33.44, +0.9
Br Cl Cl Br Cl Cl Br Cl Br Br Br Br Br Br Cl Br Br Br Br Br Br Br Br Br Br Br Br Br Br Br Br Br Br Br Br Br Cl Br Br Br Br Br Br Cl, ×2, 33.30, +0.9
Cl Br Cl Br Br Br Br Cl Br Br Br Br Br Br Cl Cl Br Br Br Br Br Br Br Br Br Br Cl Br Br Br Br Br Br Br Br Br Cl Br Br Br Br Br Br Cl, ×2, 33.48, +1.4
Br Br Cl Br Cl Cl Br Cl Br Br Br Br Br Br Cl Cl Br Br Br Br Br Br Br Br Br Br Cl Br Br Br Br Br Br Br Br Br Br Br Br Br Br Br Br Cl, Cc, ×1, 33.30, +0.2
Br Br Br Br Cl Cl Cl Cl Br Br Br Br Br Br Cl Cl Br Br Br Br Br Br Br Br Br Br Br Br Br Br Br Br Br Br Br Br Cl Br Br Br Br Br Br Cl, ×2, 33.53, +1.3
Br Br Cl Cl Cl Cl Br Cl Br Br Br Br Br Br Br Cl Br Br Br Br Br Br Br Br Br Br Br Br Br Br Br Br Br Br Br Br Cl Br Br Br Br Br Br Cl, ×2, 33.45, +0.8
Br Br Cl Br Cl Cl Br Cl Br Br Br Br Br Br Br Cl Br Br Br Br Br Br Br Br Br Br Cl Br Br Br Br Br Br Br Br Br Cl Br Br Br Br Br Br Cl, ×2, 33.34, +0.3
Br Br Cl Br Br Cl Br Cl Br Br Br Br Br Br Br Cl Br Br Br Br Br Br Br Br Br Br Cl Br Br Br Br Br Br Br Br Br Cl Cl Br Br Br Br Br Cl, ×2, 33.31, +0.1
Cl Br Cl Br Br Cl Br Cl Br Br Br Br Br Br Cl Br Br Br Br Br Br Br Br Br Br Br Cl Br Br Br Br Br Br Br Br Br Cl Cl Br Br Br Br Br Br, ×2, 33.40, +1.2
Cl Br Cl Br Br Cl Cl Cl Br Br Br Br Br Br Cl Cl Br Br Br Br Br Br Br Br Br Br Br Br Br Br Br Br Br Br Br Br Br Br Br Br Br Br Br Cl, ×2, 33.38, +1.1
Cl Cl Cl Br Cl Cl Br Cl Br Br Br Br Br Br Cl Br Br Br Br Br Br Br Br Br Br Br Br Br Br Br Br Br Br Br Br Br Br Br Br Br Br Br Br Cl, ×2, 33.32, +1.3
Cl Br Cl Br Cl Cl Br Br Br Br Br Br Br Br Cl Cl Br Br Br Br Br Br Br Br Br Br Br Br Br Br Br Br Br Br Br Br Br Cl Br Br Br Br Br Cl, ×2, 33.43, +1.3
Br Br Cl Br Cl Cl Cl Cl Br Br Br Br Br Br Cl Br Br Br Br Br Br Br Br Br Br Br Cl Br Br Br Br Br Br Br Br Br Br Br Br Br Br Br Br Cl, ×2, 33.38, +0.7
Br Br Cl Br Br Br Cl Cl Br Br Br Br Br Br Cl Cl Br Br Br Br Br Br Br Br Br Br Br Br Br Br Br Br Br Br Br Br Cl Cl Br Br Br Br Br Cl, ×2, 33.51, +1.3
Br Br Cl Cl Br Cl Br Cl Br Br Br Br Br Br Cl Br Br Br Br Br Br Br Br Br Br Br Cl Br Br Br Br Br Br Br Br Br Cl Br Br Br Br Br Br Cl, ×2, 33.40, +0.9
Br Br Br Br Br Cl Cl Cl Br Br Br Br Br Br Br Cl Br Br Br Br Br Br Br Br Br Br Cl Br Br Br Br Br Br Br Br Br Cl Cl Br Br Br Br Br Cl, ×2, 33.50, +1.3
Br Cl Cl Br Cl Cl Br Cl Br Br Br Br Br Br Br Br Br Br Br Br Br Br Br Br Br Br Cl Br Br Br Br Br Br Br Br Br Cl Br Br Br Br Br Br Cl, ×2, 33.33, +0.7
Br Cl Cl Br Cl Cl Br Cl Br Br Br Br Br Br Cl Br Br Br Br Br Br Br Br Br Br Br Br Br Br Br Br Br Br Br Br Br Cl Cl Br Br Br Br Br Br, ×2, 33.44, +1.1
Br Br Cl Br Cl Cl Br Br Br Br Br Br Br Br Br Cl Br Br Br Br Br Br Br Br Br Br Cl Br Br Br Br Br Br Br Br Br Cl Cl Br Br Br Br Br Cl, ×2, 33.44, +0.9
Cl Br Cl Br Cl Cl Br Cl Br Br Br Br Br Br Br Br Br Br Br Br Br Br Br Br Br Br Cl Br Br Br Br Br Br Br Br Br Br Cl Br Br Br Br Br Cl, ×2, 33.32, +0.7
Cl Br Cl Br Br Cl Cl Cl Br Br Br Br Br Br Br Br Br Br Br Br Br Br Br Br Br Br Br Br Br Br Br Br Br Br Br Br Cl Cl Br Br Br Br Br Cl, ×2, 33.40, +1.2
Br Br Cl Cl Br Cl Br Cl Br Br Br Br Br Br Br Cl Br Br Br Br Br Br Br Br Br Br Cl Br Br Br Br Br Br Br Br Br Br Cl Br Br Br Br Br Cl, ×2, 33.37, +0.8
Br Br Cl Br Cl Cl Br Cl Br Br Br Br Br Br Cl Br Br Br Br Br Br Br Br Br Br Br Cl Br Br Br Br Br Br Br Br Br Br Cl Br Br Br Br Br Cl, ×2, 33.28, +0.2
Br Br Cl Cl Cl Cl Br Cl Br Br Br Br Br Br Cl Br Br Br Br Br Br Br Br Br Br Br Br Br Br Br Br Br Br Br Br Br Br Cl Br Br Br Br Br Cl, ×2, 33.37, +0.8
Br Br Cl Br Cl Br Br Cl Br Br Br Br Br Br Cl Cl Br Br Br Br Br Br Br Br Br Br Br Br Br Br Br Br Br Br Br Br Cl Cl Br Br Br Br Br Cl, ×2, 33.40, +0.7
Br Br Br Br Cl Cl Cl Cl Br Br Br Br Br Br Cl Br Br Br Br Br Br Br Br Br Br Br Br Br Br Br Br Br Br Br Br Br Cl Cl Br Br Br Br Br Cl, ×2, 33.55, +1.4
Br Br Cl Cl Br Cl Br Cl Br Br Br Br Br Br Br Cl Br Br Br Br Br Br Br Br Br Br Cl Br Br Br Br Br Br Br Br Br Cl Br Br Br Br Br Br Cl, ×2, 33.40, +1.1
Br Br Cl Br Cl Cl Cl Cl Br Br Br Br Br Br Br Cl Br Br Br Br Br Br Br Br Br Br Cl Br Br Br Br Br Br Br Br Br Br Br Br Br Br Br Br Cl, ×2, 33.39, +0.8
Br Br Br Cl Br Cl Br Cl Br Br Br Br Br Br Br Cl Br Br Br Br Br Br Br Br Br Br Cl Br Br Br Br Br Br Br Br Br Cl Cl Br Br Br Br Br Cl, ×2, 33.51, +1.4
Cl Br Cl Br Br Cl Br Cl Br Br Br Br Br Br Br Br Br Br Br Br Br Br Br Br Br Br Cl Br Br Br Br Br Br Br Br Br Cl Cl Br Br Br Br Br Cl, ×2, 33.30, +0.6
Br Cl Cl Br Cl Br Br Cl Br Br Br Br Br Br Br Cl Br Br Br Br Br Br Br Br Br Br Br Br Br Br Br Br Br Br Br Br Cl Cl Br Br Br Br Br Cl, ×2, 33.44, +1.1
Br Cl Cl Br Cl Cl Br Cl Br Br Br Br Br Br Br Br Br Br Br Br Br Br Br Br Br Br Cl Br Br Br Br Br Br Br Br Br Br Cl Br Br Br Br Br Cl, ×2, 33.32, +0.6
Cl Br Cl Br Cl Cl Br Cl Br Br Br Br Br Br Br Br Br Br Br Br Br Br Br Br Br Br Cl Br Br Br Br Br Br Br Br Br Cl Br Br Br Br Br Br Cl, ×2, 33.34, +0.7
Br Br Cl Br Cl Cl Br Cl Br Br Br Br Br Br Br Cl Br Br Br Br Br Br Br Br Br Br Br Br Br Br Br Br Br Br Br Br Cl Cl Br Br Br Br Br Cl, Cc, ×1, 33.32, 0.0
Br Cl Cl Cl Cl Cl Br Cl Br Br Br Br Br Br Br Br Br Br Br Br Br Br Br Br Br Br Br Br Br Br Br Br Br Br Br Br Br Cl Br Br Br Br Br Cl, ×2, 33.43, +1.2
Br Cl Cl Cl Cl Cl Br Cl Br Br Br Br Br Br Cl Br Br Br Br Br Br Br Br Br Br Br Cl Br Br Br Br Br Br Br Br Br Br Br Br Br Br Br Br Br, ×2, 33.49, +1.4
Br Br Cl Br Br Cl Br Cl Br Br Br Br Br Br Cl Br Br Br Br Br Br Br Br Br Br Br Cl Br Br Br Br Br Br Br Br Br Cl Cl Br Br Br Br Br Cl, Cc, ×1, 33.30, +0.1
Cl Cl Cl Br Br Cl Br Cl Br Br Br Br Br Br Cl Br Br Br Br Br Br Br Br Br Br Br Cl Br Br Br Br Br Br Br Br Br Br Br Br Br Br Br Br Cl, Cc, ×1, 33.30, +1.1
Cl Br Cl Br Br Cl Br Br Br Br Br Br Br Br Cl Cl Br Br Br Br Br Br Br Br Br Br Cl Br Br Br Br Br Br Br Br Br Br Cl Br Br Br Br Br Cl, ×2, 33.40, +1.1
Br Br Br Cl Cl Cl Br Cl Br Br Br Br Br Br Cl Br Br Br Br Br Br Br Br Br Br Br Br Br Br Br Br Br Br Br Br Br Cl Cl Br Br Br Br Br Cl, ×2, 33.55, +1.3
Br Br Cl Br Cl Cl Br Cl Br Br Br Br Br Br Cl Br Br Br Br Br Br Br Br Br Br Br Cl Br Br Br Br Br Br Br Br Br Cl Br Br Br Br Br Br Cl, ×2, 33.30, +0.3
Cl Br Br Br Cl Cl Br Cl Br Br Br Br Br Br Cl Cl Br Br Br Br Br Br Br Br Br Br Br Br Br Br Br Br Br Br Br Br Cl Br Br Br Br Br Br Cl, ×2, 33.48, +1.3
Br Br Cl Cl Cl Cl Br Cl Br Br Br Br Br Br Cl Br Br Br Br Br Br Br Br Br Br Br Br Br Br Br Br Br Br Br Br Br Cl Br Br Br Br Br Br Cl, ×2, 33.39, +0.9
Cl Br Cl Br Cl Cl Br Br Br Br Br Br Br Br Cl Cl Br Br Br Br Br Br Br Br Br Br Cl Br Br Br Br Br Br Br Br Br Br Br Br Br Br Br Br Cl, ×2, 33.43, +1.2
Br Br Br Br Cl Cl Cl Cl Br Br Br Br Br Br Br Cl Br Br Br Br Br Br Br Br Br Br Br Br Br Br Br Br Br Br Br Br Cl Cl Br Br Br Br Br Cl, ×2, 33.52, +1.2
Cl Br Cl Cl Br Cl Br Cl Br Br Br Br Br Br Br Br Br Br Br Br Br Br Br Br Br Br Cl Br Br Br Br Br Br Br Br Br Br Cl Br Br Br Br Br Cl, ×2, 33.37, +1.2
Br Cl Cl Br Cl Cl Br Cl Br Br Br Br Br Br Br Br Br Br Br Br Br Br Br Br Br Br Br Br Br Br Br Br Br Br Br Br Cl Cl Br Br Br Br Br Cl, ×2, 33.33, +0.5
Br Br Cl Cl Cl Cl Br Cl Br Br Br Br Br Br Br Cl Br Br Br Br Br Br Br Br Br Br Br Br Br Br Br Br Br Br Br Br Br Cl Br Br Br Br Br Cl, ×2, 33.42, +0.8
Cl Br Cl Br Cl Cl Br Br Br Br Br Br Br Br Br Br Br Br Br Br Br Br Br Br Br Br Cl Br Br Br Br Br Br Br Br Br Cl Cl Br Br Br Br Br Cl, ×2, 33.43, +1.2
Br Br Cl Br Br Cl Cl Cl Br Br Br Br Br Br Br Cl Br Br Br Br Br Br Br Br Br Br Br Br Br Br Br Br Br Br Br Br Cl Cl Br Br Br Br Br Cl, ×2, 33.40, +0.7
Br Cl Br Br Br Cl Br Cl Br Br Br Br Br Br Cl Cl Br Br Br Br Br Br Br Br Br Br Cl Br Br Br Br Br Br Br Br Br Cl Br Br Br Br Br Br Cl, ×2, 33.45, +1.3
Cl Cl Cl Br Br Cl Br Cl Br Br Br Br Br Br Cl Br Br Br Br Br Br Br Br Br Br Br Br Br Br Br Br Br Br Br Br Br Cl Br Br Br Br Br Br Cl, ×2, 33.31, +1.1
Br Cl Cl Br Cl Cl Br Cl Br Br Br Br Br Br Br Cl Br Br Br Br Br Br Br Br Br Br Br Br Br Br Br Br Br Br Br Br Cl Cl Br Br Br Br Br Br, ×2, 33.46, +1.1
Br Br Cl Br Cl Cl Br Br Br Br Br Br Br Br Cl Br Br Br Br Br Br Br Br Br Br Br Cl Br Br Br Br Br Br Br Br Br Cl Cl Br Br Br Br Br Cl, ×2, 33.41, +0.9

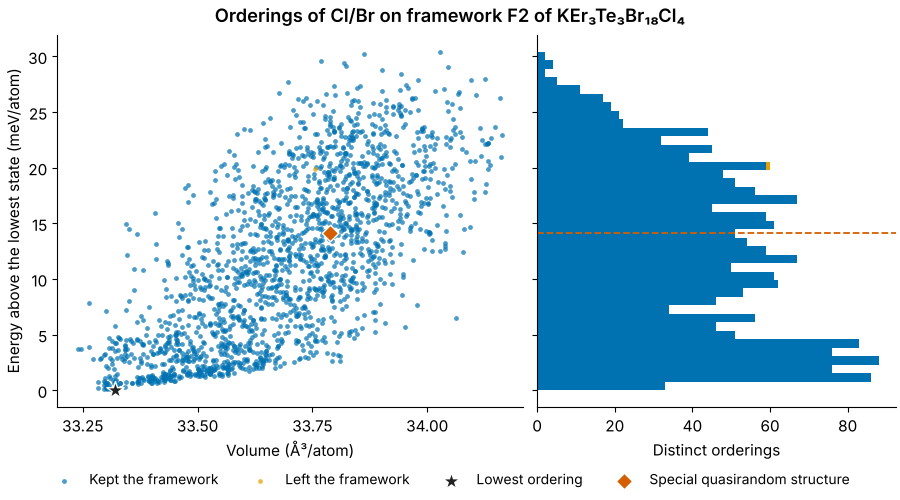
A sample of 1,842 orderings of Cl/Br in the 58-atom cell of framework F2, weighted towards low energies, lies from 0.0 to +30.4 meV/atom once relaxed. The special quasirandom structure lies at +14.1. In 1 the atoms left the framework.
